# Inelastic neutron scattering: Mg2SbP3O12, polymorph F1

The nominal charges in Mg2SbP3O12 are Mg +2, Sb +5, P +5 and O -2.

The phonons here are calculated in the learned interatomic potential that was used for the structure search.

A neutron that creates a phonon loses that phonon's energy, so the scattering at each momentum transfer Q maps the spectrum. For one mode of angular frequency ω and eigenvector e, the strength is |Σ b·exp(−Q·U·Q/2)·(Q·e)/√m|²·(n + 1)·ħ/(2ω). Σ runs over the primitive cell's N atoms, b is the natural element's coherent scattering length in pymatgen's table, U the atom's mean square displacement, m its mass and n the mode's occupation. The dynamical matrix is taken at Q with the atoms' positions in its phases, so e already holds the phase factor through which the atoms interfere. S(Q, E) is the sum of the strengths in an energy bin, averaged over the directions of Q, and divided by N and by the bin's width. Modes under 0.1 THz are left out.

Polymorph F1's values are those of ordering F2-1 (P-1, 36 atoms) alone. It stands for 100% of the weight at 300 K, which is its own and that of any other orderings that weren't calculated and are assigned to it. It is periodic, so disorder among the sites isn't included.

## Polymorph F1

The phonons are the learned potential's, from a supercell of 3456 atoms. In each of 40 shells of Q, 0.25 1/Å thick, 100 vectors were drawn at random. The table gives S(Q, E) in thousandths of fm² per meV and atom, averaged over ranges of Q in 1/Å. Empty rows are skipped. Below the optical modes the scattering comes from few of the vectors, and is the least sure. Warming fills the low modes, but its thermal factor also weakens every one-phonon line, so the warm spectrum can lie under the cold one at high energies.

| Energy (meV) | 20 K, Q 0 to 2 | 20 K, Q 2 to 4 | 20 K, Q 4 to 6 | 20 K, Q 6 to 8 | 20 K, Q 8 to 10 | 300 K, Q 2 to 10 |
| --- | --- | --- | --- | --- | --- | --- |
| 0.0 to 2.6 | 0.1 | 0.7 | 1.3 | 6.3 | 14.9 | 45.0 |
| 2.6 to 5.2 | 0.4 | 0.8 | 9.4 | 20.5 | 8.7 | 54.4 |
| 5.2 to 7.9 | 0.5 | 2.0 | 8.0 | 18.7 | 27.5 | 49.6 |
| 7.9 to 10.5 | 0.9 | 5.2 | 20.2 | 31.2 | 50.9 | 73.5 |
| 10.5 to 13.1 | 0.8 | 8.2 | 26.9 | 53.8 | 76.7 | 94.2 |
| 13.1 to 15.7 | 0.9 | 10.0 | 28.9 | 50.3 | 76.6 | 80.1 |
| 15.7 to 18.3 | 1.1 | 13.4 | 39.3 | 68.5 | 107.2 | 95.0 |
| 18.3 to 20.9 | 1.8 | 17.1 | 51.9 | 84.0 | 124.3 | 105.4 |
| 20.9 to 23.6 | 2.2 | 21.3 | 68.2 | 104.9 | 159.0 | 123.5 |
| 23.6 to 26.2 | 1.3 | 15.7 | 40.9 | 69.9 | 104.2 | 75.9 |
| 26.2 to 28.8 | 1.4 | 15.2 | 40.7 | 75.8 | 110.6 | 75.2 |
| 28.8 to 31.4 | 1.4 | 15.3 | 40.4 | 70.9 | 106.9 | 69.0 |
| 31.4 to 34.0 | 1.5 | 14.6 | 38.0 | 64.2 | 94.1 | 60.2 |
| 34.0 to 36.7 | 1.6 | 13.2 | 34.9 | 53.3 | 87.5 | 52.1 |
| 36.7 to 39.3 | 1.8 | 12.7 | 32.6 | 56.1 | 79.5 | 48.7 |
| 39.3 to 41.9 | 1.6 | 11.3 | 29.6 | 51.0 | 76.8 | 44.0 |
| 41.9 to 44.5 | 1.4 | 7.7 | 21.5 | 36.9 | 58.2 | 31.4 |
| 44.5 to 47.1 | 1.0 | 6.1 | 16.7 | 27.6 | 45.8 | 23.8 |
| 47.1 to 49.8 | 0.7 | 4.0 | 12.4 | 20.6 | 32.6 | 16.8 |
| 49.8 to 52.4 | 0.6 | 4.0 | 11.4 | 17.9 | 30.0 | 15.1 |
| 52.4 to 55.0 | 0.5 | 3.2 | 9.6 | 15.6 | 26.3 | 12.9 |
| 55.0 to 57.6 | 0.7 | 4.4 | 12.9 | 23.8 | 37.1 | 18.1 |
| 57.6 to 60.2 | 1.2 | 6.9 | 20.2 | 34.9 | 55.5 | 27.1 |
| 60.2 to 62.8 | 0.7 | 3.2 | 9.4 | 15.5 | 25.0 | 12.0 |
| 62.8 to 65.5 | 1.0 | 4.8 | 14.6 | 25.1 | 41.0 | 19.2 |
| 65.5 to 68.1 | 1.2 | 6.2 | 21.1 | 33.6 | 56.8 | 26.3 |
| 68.1 to 70.7 | 0.8 | 4.1 | 13.8 | 21.9 | 36.8 | 17.0 |
| 70.7 to 73.3 | 0.6 | 3.7 | 11.7 | 19.8 | 35.7 | 15.7 |
| 73.3 to 75.9 | 0.7 | 4.7 | 15.6 | 23.7 | 41.2 | 18.9 |
| 75.9 to 78.6 | 0.1 | 0.6 | 1.7 | 2.8 | 4.5 | 2.1 |
| 81.2 to 83.8 | 0.5 | 2.3 | 7.9 | 13.0 | 22.6 | 10.0 |
| 83.8 to 86.4 | 0.6 | 2.6 | 8.7 | 13.7 | 22.3 | 10.3 |
| 86.4 to 89.0 | 0.3 | 1.7 | 5.6 | 8.3 | 15.8 | 6.8 |
| 99.5 to 102.1 | 0.1 | 1.0 | 1.9 | 4.2 | 5.6 | 2.8 |
| 102.1 to 104.7 | 0.1 | 1.0 | 2.2 | 4.3 | 5.6 | 2.9 |
| 104.7 to 107.4 | 0.1 | 1.4 | 2.4 | 6.3 | 7.1 | 3.8 |
| 107.4 to 110.0 | 0.2 | 1.4 | 2.7 | 6.2 | 8.1 | 4.1 |
| 110.0 to 112.6 | 0.2 | 1.3 | 2.3 | 5.4 | 7.8 | 3.7 |
| 112.6 to 115.2 | 0.3 | 1.6 | 3.4 | 7.9 | 10.5 | 5.1 |
| 115.2 to 117.8 | 0.3 | 1.3 | 2.4 | 6.6 | 9.1 | 4.2 |
| 117.8 to 120.4 | 0.2 | 0.9 | 2.2 | 5.2 | 6.5 | 3.2 |
| 120.4 to 123.1 | 0.0 | 0.2 | 0.3 | 0.7 | 0.8 | 0.4 |
| 123.1 to 125.7 | 0.4 | 1.3 | 3.3 | 7.3 | 10.7 | 4.9 |
| 125.7 to 128.3 | 0.4 | 1.1 | 3.0 | 6.4 | 8.9 | 4.2 |
| 128.3 to 130.9 | 0.3 | 1.0 | 2.7 | 5.8 | 7.5 | 3.6 |
| 130.9 to 133.5 | 0.1 | 0.4 | 0.7 | 1.7 | 3.0 | 1.2 |
| 133.5 to 136.2 | 0.1 | 1.1 | 2.0 | 4.7 | 6.2 | 3.0 |
| 136.2 to 138.8 | 0.2 | 1.0 | 1.6 | 4.7 | 5.7 | 2.8 |
| 138.8 to 141.4 | 0.2 | 1.8 | 2.9 | 7.1 | 9.1 | 4.5 |
| 141.4 to 144.0 | 0.2 | 1.1 | 2.0 | 5.0 | 5.8 | 2.9 |
| 144.0 to 146.6 | 0.2 | 1.1 | 1.9 | 5.0 | 6.0 | 3.0 |
| 146.6 to 149.3 | 0.0 | 0.1 | 0.2 | 0.3 | 0.6 | 0.3 |
| 151.9 to 154.5 | 0.0 | 0.0 | 0.1 | 0.1 | 0.2 | 0.1 |
| 154.5 to 157.1 | 0.3 | 3.0 | 3.7 | 9.7 | 12.9 | 6.2 |
| 157.1 to 159.7 | 0.1 | 1.1 | 1.2 | 3.2 | 4.6 | 2.1 |
| 159.7 to 162.3 | 0.1 | 0.9 | 1.0 | 3.2 | 3.6 | 1.8 |
| 162.3 to 165.0 | 0.1 | 1.3 | 1.6 | 4.9 | 5.5 | 2.8 |
| 165.0 to 167.6 | 0.0 | 0.0 | 0.0 | 0.0 | 0.0 | 0.0 |

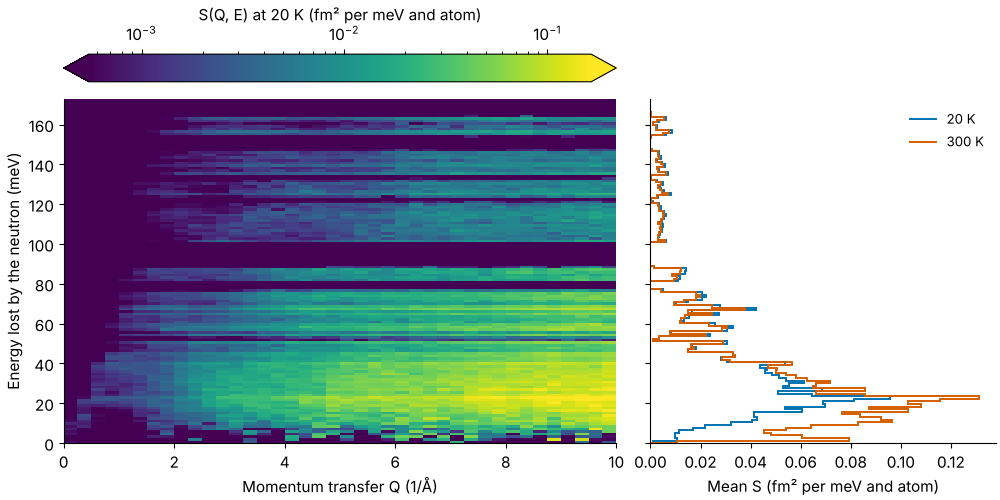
The coherent one-phonon scattering by a powder of F1 at 20 K (left, on a logarithmic scale), and its mean over Q from 2 to 10 1/Å at two temperatures (right). The speckle comes from sampling 100 vectors in each shell of Q.

These are the peaks of the mean spectrum at 20 K. A peak is a bin, 1.31 meV wide, that stands over three combined standard errors above the dip between it and any higher one. The search starts after the first bin that lies wholly above 0.1 THz, and at most the ten highest are listed.

| Energy (meV) | THz | S (fm² per meV and atom) | Standard error of S over ten batches of directions |
| --- | --- | --- | --- |
| 22.9 | 5.54 | 0.0956 | ±0.0014 |
| 26.8 | 6.49 | 0.0683 | ±0.0016 |
| 30.8 | 7.44 | 0.0614 | ±0.0013 |
| 39.9 | 9.66 | 0.0537 | ±0.0014 |
| 43.9 | 10.61 | 0.0338 | ±0.0008 |
| 50.4 | 12.19 | 0.0305 | ±0.0008 |
| 54.3 | 13.14 | 0.0238 | ±0.0008 |
| 58.3 | 14.09 | 0.0331 | ±0.0010 |
| 64.8 | 15.67 | 0.0273 | ±0.0005 |
| 67.4 | 16.30 | 0.0422 | ±0.0007 |

## Limits

As a test, six supercells were drawn from the harmonic phonons' own distribution of displacements, with zero-point motion. This is the rms force that the harmonic constants miss in them, as a share of the whole, at the first of 100, 300 and 600 K where it passes 40%. The test's supercell is smaller than the phonons', and has harmonic constants of its own. A large share need not shift an element's mean frequency much.

| T (K) | All atoms of F1 | O | Mg | P | Sb |
| --- | --- | --- | --- | --- | --- |
| 600 | 24% | 24% | 40% | 21% | 26% |

The bars cover the sampling alone. Incoherent scattering, absorption, scattering by several phonons and the modes' widths are left out, as is which Q and E an instrument can reach. With the force constants interpolated between the supercell's own wave vectors, F1 has imaginary modes down to 0.36i THz, which are left out of any sum that meets them. At q = (−1/17, −1/17, 1/17) in the conventional cell's reciprocal axes, interpolation gives 0.36i THz, and a supercell that holds that wave vector gives 0.52 THz. So that mode is an artefact of the interpolation. False softness tends to overstate the atoms' thermal motion, and makes other values that hang on the lowest modes less sure. For Mg in F1 40% of the rms force isn't harmonic at 600 K, so that element's motion is rough from there. No separate long-range electric term is added to the phonons, so the splitting of longitudinal from transverse optical modes is missing at Γ and rough near it.
